# The statistical mechanics of Dy3Au4F13

The nominal charges in Dy3Au4F13 are Dy +3, Au +1 and F -1. This works out the orderings within each of its polymorphs, which polymorph is lowest at each temperature, and whether it would split into other compounds. These energies come from a learned interatomic potential, not from DFT, and are for static structures at zero pressure. Heights are in meV per atom above the lowest state that the search found. A structure is given by its space group, its conventional cell in Å and degrees, and one atom of each site, with its Wyckoff position and fractional coordinates. Wave vectors and meshes refer to the primitive cell that was calculated, which isn't always the one printed. An atom's neighbours are those within 1.2 times the distance of its nearest, with each distance scaled by the two atoms' covalent radii, and any within the sum of those radii.

## Exchanges

The energy in eV to exchange two atoms and relax, from the cheapest to the dearest exchange tried:
In S1, in a cell of 40 atoms: Dy with Au, 2.10 to 9.37.
In S2, in a cell of 40 atoms: Dy with Au, 1.48 to 9.65.
In S3, in a cell of 40 atoms: Dy with Au, 1.25 to 10.62.
In S4, in a cell of 40 atoms: Dy with Au, 1.57 to 10.44.
In S5, in a cell of 40 atoms: Dy with Au, 1.08 to 9.86.
In S6, in a cell of 40 atoms: Dy with Au, 0.90 to 9.25.
In S7, in a cell of 40 atoms: Dy with Au, 0.69 to 8.73.
In S8, in a cell of 40 atoms: Dy with Au, 1.33 to 10.29.
In S9, in a cell of 40 atoms: Dy with Au, 0.89 to 9.24.
In S10, in a cell of 40 atoms: Dy with Au, 3.34 to 8.46.
In S11, in a cell of 40 atoms: Dy with Au, 0.85 to 9.81.
In S12, in a cell of 40 atoms: Dy with Au, 1.49 to 9.75.

## Competing phases

57 phases of these elements were relaxed in the same potential. They are known or predicted structures, some with an element swapped. The lowest mixture of them with the composition Dy3Au4F13, by shares of the atoms, with formation energies in eV per atom:
0.1333 of Au (Fm-3m), 0.0000
0.3733 of Dy2Au5F21 (P-1), -1.9570
The mixture's formation energy is -2.8883 and that of the lowest state of Dy3Au4F13 is -2.8429 eV per atom, so the crystal lies 45.3 meV/atom above the mixture at 0 K, without zero-point energy. A competing phase that the list lacks would raise that height.

Other phases, with the space group that each started in, its formation energy in eV per atom and its height in meV per atom above that mixture's plane:
Au (P63/mmc) 0.009, +8
Au (Cmcm) 0.009, +8
DyAu3F12 (R-3c) -1.827, +9
Au3F8 (P21/c) -0.905, +55
AuF3 (P6122) -0.931, +59
Au2F5 (P-1) -0.847, +96
Au2F (P1) -0.283, +158
AuF2 (Cmce) -0.698, +182
AuF2 (P21/c) -0.698, +182
AuF (Pnma) -0.467, +194
AuF4 (Fdd2) -0.693, +364
AuF5 (P21/c) -0.682, +418
AuF5 (Pnma) -0.672, +428
AuF6 (R-3) -0.479, +653
Au2F13 (P-1) -0.470, +675
F2 (C2/c) 0.000, +1320
F2 (Cmce) 0.001, +1321
F2 (C2/m) 0.002, +1322
Dy (P63/mmc) 0.000, +13533
Dy (R-3m) 0.006, +13539
Dy (P63/mmc) 0.008, +13542

## The polymorphs against temperature

A polymorph is one ordered structure, or one framework with all its orderings, and states of nearly the same structure count as one. Its free energy is its static energy, with the free energy of its own orderings if it has any, plus harmonic vibrations, which for a framework are interpolated between those of up to three orderings. The symmetry copies of a framework's lowest ordering don't count as entropy in it. Polymorphs don't mix: at each temperature the crystal takes the one of lowest free energy. The harmonic estimate flatters floppy frameworks, above all when hot, and knows nothing of melting. Orderings are worked out for only a few frameworks at most, so any other polymorph has no entropy of mixing, and its free energy is an upper bound.

The polymorphs in order of free energy at 300 K, with the space group (at a tolerance of its own, so it can differ from the other tables') and the volume in Å³/atom of the lowest state, and the energy in meV per atom above the products: static, and then the free energy at 100, 300, 600 and 900 K:
S1, Pm, 13.61: +45.4; +44.9, +45.0, +45.1, +45.0
S2, P21/m, 13.61: +52.5; +52.2, +52.4, +52.7, +52.9
S3, Pm, 13.61: +53.8; +53.5, +53.8, +54.1, +54.3
S6, Pm, 13.56: +60.2; +58.0, +57.2, +55.4, +53.3
S5, Pm, 13.63: +59.7; +59.2, +58.8, +58.3, +57.7
S4, Pm, 13.62: +59.2; +59.1, +59.5, +60.0, +60.5
S8, P21, 13.52: +62.9; +61.9, +61.1, +59.7, +58.2
S9, Pm, 13.44: +63.3; +61.5, +61.1, +59.9, +58.5
S7, P1, 14.04: +62.7; +61.9, +61.3, +60.3, +59.2
S13, P1, 13.71: +66.1; +63.7, +62.8, +60.6, +58.2
S10, Pm, 13.53: +65.0; +63.4, +63.1, +62.0, +60.9
S14, P1, 14.20: +66.3; +65.1, +63.6, +61.2, +58.8
S11, P1, 14.04: +65.3; +64.7, +64.3, +63.6, +62.9
S24, P1, 14.20: +69.2; +67.5, +65.5, +62.3, +58.9
S54, P-1, 14.12: +75.2; +73.7, +71.6, +68.5, +65.3
S192, P1, 14.36: +85.2; +81.3, +78.3, +72.8, +67.0 (soft modes, so its free energy is rough)
S940, P1, 15.36: +105.8; +100.2, +93.6, +82.6, +71.4 (soft modes, so its free energy is rough)

Would Dy3Au4F13 split into other compounds? At each temperature in K, its lowest polymorph, that polymorph's free energy in meV per atom above the products', so that it splits where this is positive, and the reaction:

The products are the lowest mixture of the competing phases at each temperature, as ordered harmonic solids or ideal gases at 1 bar. There are no liquids, so a temperature at which a gas appears is rough. They form no solid solutions, which flatters a hot crystal. Nothing here says how fast it would split.

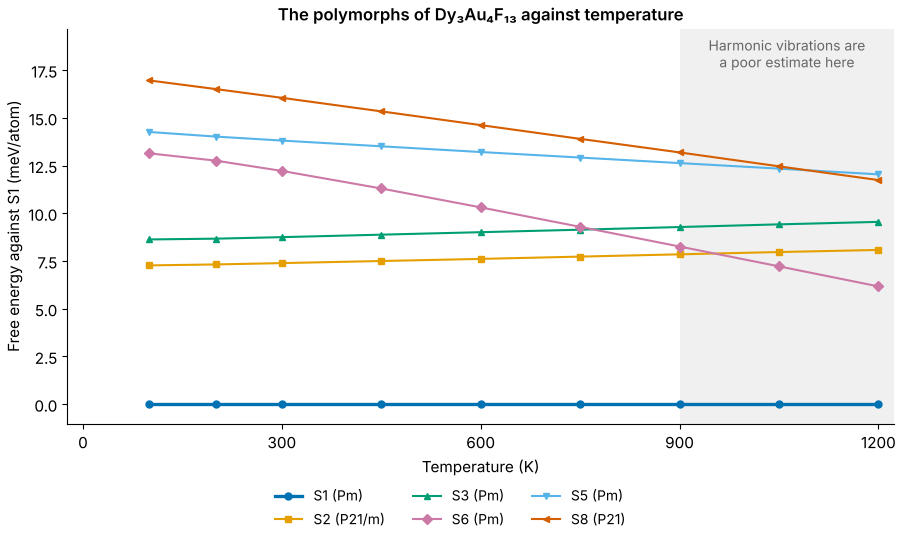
The free energies of the 6 polymorphs that come nearest to the lowest at some temperature up to 900 K, each with harmonic vibrations and any orderings of its own. The lowest is S1 from 100 to 900 K. The next is S2 at 300 K, 7.4 meV/atom higher, and S2 at 900 K, 7.9 meV/atom higher.

